# The orderings of Zn5Fe5Co5Br24O3 on framework F4

The nominal charges in Zn5Fe5Co5Br24O3 are Zn +2, Fe +2, Co +2, Br -1 and O -2. This lists ways in which its elements can be arranged on one framework, each relaxed, atoms and cell together. These energies come from a learned interatomic potential, not from DFT, and are for static structures at zero pressure.

Framework F4 was taken from state S3617. In its cell of 42 atoms, Fe, Co and Zn share sites, which gives 756756 arrangements. With the shared sites taken as alike it has space group P1, and 1 symmetry operations map the cell on itself. 1566 distinct ones were relaxed. A lattice cluster expansion proposed most of them, by importance sampling, but every energy is the potential's own. In 48 the atoms left the framework as they relaxed.

The mean cell, in Å and degrees: a 3.792, b 10.429, c 27.140, α 88.9, β 94.7, γ 91.9
Its other atoms, in fractional coordinates:
Br 0.392 0.900 0.872
Br 0.688 0.286 0.314
Br 0.255 0.591 0.821
Br 0.511 0.550 0.520
Br 0.144 0.759 0.630
Br 0.604 0.350 0.169
Br 0.577 0.836 0.165
Br 0.568 0.328 0.893
Br 0.853 0.301 0.444
Br 0.744 0.832 0.455
Br 0.144 0.606 0.380
Br 0.129 0.055 0.239
Br 0.300 0.173 0.763
Br 0.524 0.305 0.022
Br 0.780 0.837 0.751
Br 0.121 0.590 0.249
Br 0.022 0.599 0.078
Br 0.218 0.031 0.374
Br 0.648 0.516 0.706
Br 0.050 0.070 0.098
Br 0.016 0.335 0.606
Br 0.979 0.052 0.962
Br 0.299 0.023 0.550
Br 0.893 0.665 0.943
O 0.497 0.868 0.028
O 0.656 0.844 0.305
O 0.681 0.060 0.656
The shared sites:
1 0.635 0.739 0.248
2 0.538 0.747 0.082
3 0.002 0.630 0.475
4 0.799 0.731 0.851
5 0.512 0.051 0.034
6 0.647 0.770 0.367
7 0.415 0.821 0.962
8 0.087 0.288 0.950
9 0.500 0.191 0.614
10 0.773 0.072 0.723
11 0.170 0.661 0.718
12 0.093 0.209 0.170
13 0.722 0.927 0.612
14 0.308 0.268 0.384
15 0.667 0.029 0.305

Each line gives the elements on the shared sites in that order, the space group before relaxing if it isn't P1, the number of arrangements that symmetry makes the same as this one, the relaxed volume in Å³/atom, and the energy in meV per atom above the lowest state of Zn5Fe5Co5Br24O3 that the search found. These are the 100 lowest of the 1566, in no order.

Fe Co Zn Fe Fe Zn Fe Zn Zn Co Co Zn Co Co Fe, ×1, 25.14, +43.5
Zn Fe Zn Fe Fe Zn Fe Zn Co Co Co Zn Co Co Fe, ×1, 25.12, +43.9
Fe Fe Zn Co Fe Zn Fe Zn Zn Co Co Zn Co Co Fe, ×1, 25.18, +42.3
Fe Co Co Co Fe Zn Fe Zn Zn Zn Co Fe Zn Co Fe, ×1, 25.74, +45.7
Zn Fe Zn Fe Fe Zn Fe Co Co Zn Co Zn Co Co Fe, ×1, 25.12, +45.5
Fe Fe Zn Co Fe Zn Fe Co Zn Zn Co Zn Co Co Fe, ×1, 25.21, +43.7
Fe Fe Co Co Fe Zn Fe Zn Co Zn Co Zn Zn Co Fe, ×1, 25.18, +45.6
Fe Co Zn Co Fe Zn Fe Zn Co Zn Fe Zn Co Co Fe, ×1, 25.17, +43.3
Co Fe Zn Co Fe Zn Fe Zn Co Zn Co Zn Co Fe Fe, ×1, 25.16, +44.3
Fe Zn Zn Co Fe Zn Fe Fe Co Zn Co Zn Co Co Fe, ×1, 25.18, +44.1
Co Zn Zn Fe Fe Co Fe Zn Zn Co Fe Zn Co Co Fe, ×1, 25.09, +45.5
Zn Zn Zn Fe Fe Co Fe Zn Co Co Co Zn Co Fe Fe, ×1, 25.11, +45.1
Fe Fe Zn Co Fe Co Fe Zn Co Zn Zn Zn Co Co Fe, ×1, 25.24, +45.3
Fe Zn Zn Co Fe Zn Fe Zn Co Fe Co Zn Co Co Fe, ×1, 25.14, +42.3
Fe Zn Zn Fe Fe Co Fe Zn Co Zn Co Zn Co Co Fe, ×1, 25.13, +43.2
Fe Zn Zn Co Fe Co Fe Zn Zn Zn Co Fe Co Co Fe, ×1, 25.64, +42.3
Co Fe Zn Fe Fe Zn Fe Zn Zn Co Co Zn Co Co Fe, ×1, 25.12, +44.5
Zn Co Zn Co Fe Zn Fe Zn Co Co Fe Zn Co Fe Fe, ×1, 25.13, +44.9
Fe Co Zn Fe Fe Zn Fe Zn Co Co Co Zn Zn Co Fe, ×1, 25.16, +44.8
Fe Co Zn Co Fe Zn Fe Zn Co Zn Co Zn Co Fe Fe, ×1, 25.16, +43.3
Fe Fe Zn Co Fe Zn Fe Zn Co Co Co Zn Zn Co Fe, ×1, 25.20, +43.5
Co Fe Zn Co Fe Zn Fe Zn Co Zn Fe Zn Co Co Fe, ×1, 25.14, +44.3
Zn Fe Zn Co Fe Zn Fe Co Zn Co Co Zn Co Fe Fe, ×1, 25.16, +45.5
Fe Co Co Fe Fe Zn Fe Zn Zn Zn Co Zn Co Co Fe, ×1, 25.10, +45.6
Fe Fe Co Co Fe Zn Fe Zn Zn Zn Co Zn Co Co Fe, ×1, 25.16, +44.3
Fe Fe Zn Co Fe Zn Fe Co Co Zn Co Zn Zn Co Fe, ×1, 25.23, +44.9
Fe Zn Co Co Fe Zn Fe Zn Zn Co Co Zn Co Fe Fe, ×1, 25.12, +45.3
Co Zn Zn Co Fe Zn Fe Zn Co Co Fe Zn Co Fe Fe, ×1, 25.13, +45.2
Zn Fe Zn Co Fe Co Fe Zn Co Co Fe Zn Zn Co Fe, ×1, 25.13, +45.3
Fe Zn Zn Co Fe Co Fe Co Zn Fe Co Zn Zn Co Fe, ×1, 25.19, +44.8
Fe Zn Zn Fe Fe Zn Fe Zn Co Co Co Zn Co Co Fe, ×1, 25.14, +43.1
Fe Co Zn Co Fe Zn Fe Zn Zn Fe Co Zn Co Co Fe, ×1, 25.13, +42.4
Zn Co Zn Fe Fe Zn Fe Zn Co Fe Co Zn Co Co Fe, ×1, 25.08, +44.4
Zn Fe Zn Co Fe Zn Fe Zn Co Fe Co Zn Co Co Fe, ×1, 25.11, +43.0
Fe Fe Zn Co Fe Co Fe Zn Co Zn Co Zn Zn Co Fe, ×1, 25.19, +43.6
Zn Fe Zn Co Fe Zn Fe Fe Co Zn Co Zn Co Co Fe, ×1, 25.14, +44.8
Fe Co Zn Co Fe Zn Fe Zn Co Fe Co Zn Zn Co Fe, ×1, 25.14, +43.7
Zn Fe Zn Fe Fe Co Fe Zn Co Zn Co Zn Co Co Fe, ×1, 25.11, +44.3
Fe Fe Zn Co Fe Co Fe Zn Zn Zn Co Zn Co Co Fe, ×1, 25.17, +42.3
Fe Co Zn Co Fe Zn Fe Fe Co Zn Co Zn Zn Co Fe, ×1, 25.20, +45.7
Zn Fe Zn Co Fe Co Fe Zn Co Co Co Zn Zn Fe Fe, ×1, 25.18, +45.4
Zn Co Zn Co Fe Zn Fe Zn Fe Fe Co Zn Co Co Fe, ×1, 25.10, +45.4
Fe Fe Zn Co Fe Zn Fe Zn Co Co Zn Zn Co Co Fe, ×1, 25.24, +44.7
Co Co Zn Fe Fe Zn Fe Zn Zn Fe Co Zn Co Co Fe, ×1, 25.08, +44.9
Co Fe Zn Co Fe Zn Fe Zn Zn Fe Co Zn Co Co Fe, ×1, 25.11, +43.3
Fe Zn Co Fe Fe Zn Fe Zn Co Zn Co Zn Co Co Fe, ×1, 25.12, +45.3
Zn Fe Zn Co Fe Zn Fe Zn Zn Fe Co Co Co Co Fe, ×1, 25.14, +45.4
Fe Zn Co Co Fe Co Fe Zn Zn Fe Co Zn Zn Co Fe, ×1, 25.14, +45.6
Zn Co Zn Fe Fe Co Fe Zn Zn Co Fe Zn Co Co Fe, ×1, 25.09, +45.4
Zn Co Zn Fe Fe Zn Fe Zn Co Co Co Zn Co Fe Fe, ×1, 25.11, +45.0
Fe Co Zn Co Fe Zn Fe Zn Zn Co Co Zn Co Fe Fe, ×1, 25.16, +43.4
Co Fe Zn Co Fe Zn Fe Zn Zn Co Fe Zn Co Co Fe, ×1, 25.14, +44.4
Fe Co Zn Co Fe Zn Fe Zn Co Zn Co Fe Zn Co Fe, ×1, 25.74, +43.5
Zn Fe Zn Co Fe Zn Fe Zn Co Co Co Zn Co Fe Fe, ×1, 25.15, +43.5
Fe Co Zn Co Fe Zn Fe Co Zn Zn Co Zn Co Fe Fe, ×1, 25.18, +45.0
Fe Co Zn Co Fe Zn Fe Zn Fe Zn Co Zn Co Co Fe, ×1, 25.16, +44.2
Zn Fe Zn Co Fe Co Fe Zn Zn Fe Co Zn Co Co Fe, ×1, 25.10, +43.0
Fe Zn Zn Co Fe Zn Fe Co Co Fe Co Zn Zn Co Fe, ×1, 25.20, +45.1
Fe Zn Co Co Fe Zn Fe Zn Zn Fe Co Zn Co Co Fe, ×1, 25.10, +44.2
Fe Fe Zn Co Fe Zn Fe Zn Zn Zn Co Co Co Co Fe, ×1, 25.26, +44.6
Co Fe Zn Fe Fe Zn Fe Zn Co Zn Co Zn Co Co Fe, ×1, 25.13, +44.5
Fe Zn Zn Co Fe Zn Fe Fe Co Co Co Zn Zn Co Fe, ×1, 25.20, +45.6
Co Zn Zn Co Fe Zn Fe Zn Co Fe Fe Zn Co Co Fe, ×1, 25.11, +44.5
Co Fe Zn Co Fe Co Fe Zn Zn Fe Co Zn Zn Co Fe, ×1, 25.15, +44.7
Zn Fe Zn Co Fe Zn Fe Zn Co Co Fe Zn Co Co Fe, ×1, 25.14, +43.7
Fe Zn Co Co Fe Zn Fe Zn Co Fe Co Zn Zn Co Fe, ×1, 25.11, +45.5
Fe Zn Zn Co Fe Zn Fe Co Zn Fe Co Zn Co Co Fe, ×1, 25.18, +43.9
Fe Zn Zn Fe Fe Co Fe Zn Co Co Co Zn Zn Co Fe, ×1, 25.14, +44.5
Zn Co Zn Fe Fe Zn Fe Zn Co Co Fe Zn Co Co Fe, ×1, 25.11, +45.1
Fe Zn Zn Co Fe Zn Fe Fe Zn Co Co Zn Co Co Fe, ×1, 25.19, +44.4
Fe Fe Zn Zn Fe Zn Fe Fe Co Zn Zn Co Co Co Co, ×1, 26.47, +45.6, left the framework
Fe Co Zn Co Fe Zn Fe Co Zn Zn Fe Zn Co Co Fe, ×1, 25.19, +45.0
Fe Fe Zn Co Fe Zn Fe Zn Co Zn Co Zn Co Co Fe, ×1, 25.19, +42.2
Fe Co Zn Co Fe Zn Fe Zn Co Co Co Zn Zn Fe Fe, ×1, 25.17, +44.6
Co Co Zn Co Fe Zn Fe Zn Co Zn Fe Zn Co Fe Fe, ×1, 25.14, +45.6
Fe Co Zn Fe Fe Zn Fe Zn Co Zn Co Zn Co Co Fe, ×1, 25.14, +43.5
Fe Fe Co Co Fe Zn Fe Zn Zn Co Co Zn Zn Co Fe, ×1, 25.15, +45.5
Fe Fe Zn Co Fe Zn Fe Zn Zn Fe Co Zn Co Co Co, ×1, 25.13, +45.2
Zn Co Zn Co Fe Zn Fe Fe Zn Fe Co Zn Co Co Fe, ×1, 25.11, +45.5
Co Zn Zn Co Fe Zn Fe Zn Co Fe Co Zn Co Fe Fe, ×1, 25.12, +44.6
Zn Fe Zn Co Fe Co Fe Zn Co Fe Co Zn Zn Co Fe, ×1, 25.11, +44.3
Fe Zn Zn Co Fe Co Fe Zn Zn Fe Co Zn Co Co Fe, ×1, 25.13, +42.1
Fe Zn Zn Co Fe Zn Fe Co Co Zn Co Zn Co Fe Fe, ×1, 25.18, +44.6
Zn Co Zn Fe Fe Co Fe Zn Co Zn Fe Zn Co Co Fe, ×1, 25.11, +45.4
Co Zn Zn Fe Fe Zn Fe Zn Co Co Fe Zn Co Co Fe, ×1, 25.12, +45.4
Fe Co Zn Co Fe Co Fe Zn Zn Zn Fe Zn Co Co Fe, ×1, 25.14, +43.3
Zn Fe Zn Co Fe Co Fe Zn Co Zn Fe Zn Co Co Fe, ×1, 25.12, +44.1
Fe Zn Zn Co Fe Zn Fe Zn Co Co Co Zn Co Fe Fe, ×1, 25.16, +43.0
Zn Co Zn Co Fe Zn Fe Zn Co Fe Co Zn Co Fe Fe, ×1, 25.11, +44.2
Co Co Zn Co Fe Zn Fe Zn Zn Fe Fe Zn Co Co Fe, ×1, 25.09, +44.7
Zn Fe Co Co Fe Zn Fe Zn Zn Fe Co Zn Co Co Fe, ×1, 25.06, +44.8
Fe Zn Zn Fe Fe Zn Fe Zn Co Zn Co Co Co Co Fe, ×1, 25.19, +45.6
Zn Fe Zn Co Fe Zn Fe Co Zn Fe Co Zn Co Co Fe, ×1, 25.14, +44.5
Fe Zn Zn Co Fe Zn Fe Zn Co Co Fe Zn Co Co Fe, ×1, 25.16, +43.0
Zn Fe Zn Co Fe Co Fe Zn Co Zn Co Zn Co Fe Fe, ×1, 25.13, +44.0
Fe Fe Zn Co Fe Co Fe Zn Zn Co Co Zn Zn Co Fe, ×1, 25.20, +43.6
Co Co Zn Co Fe Zn Fe Zn Zn Fe Co Zn Co Fe Fe, ×1, 25.11, +44.8
Zn Co Zn Co Fe Zn Fe Zn Co Fe Fe Zn Co Co Fe, ×1, 25.10, +44.2
Fe Zn Co Co Fe Zn Fe Zn Co Zn Co Zn Co Fe Fe, ×1, 25.15, +45.3
Fe Zn Zn Co Fe Zn Fe Zn Co Zn Co Fe Co Co Fe, ×1, 25.61, +43.0

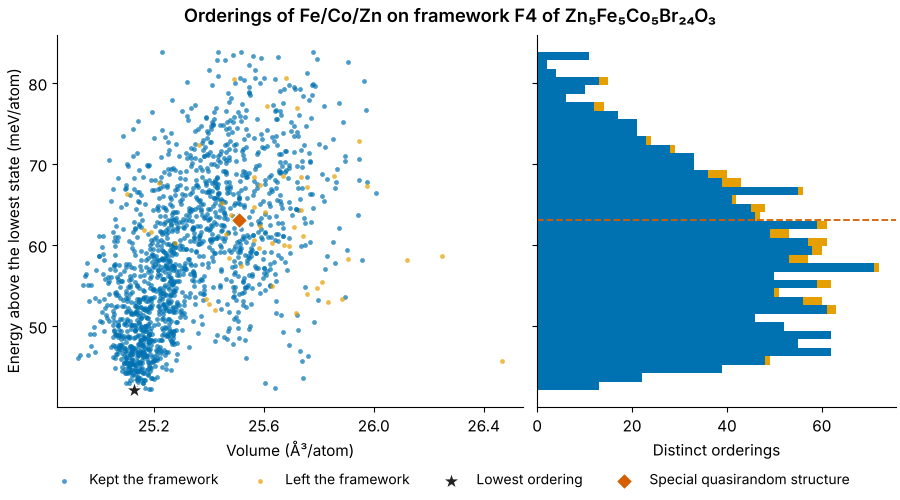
A sample of 1,566 orderings of Fe/Co/Zn in the 42-atom cell of framework F4, weighted towards low energies, lies from +42.1 to +83.9 meV/atom once relaxed. The special quasirandom structure lies at +63.1. In 48 the atoms left the framework.
